# Bound pairs of defects: MgHg2B12O21, polymorph F1

The nominal charges in MgHg2B12O21 are Mg +2, Hg +2, B +3 and O -2.

Defects of opposite charge attract, and two antisites that undo each other can sit side by side. So the cheapest neutral exchanges or pairs of vacancies were put in one cell and relaxed, the first on its chosen site and the second on the nearest site of its kind. A vacancy near its own interstitial wasn't tried. Such a pair may heal, but where it doesn't it can be much cheaper than the two apart. Such a cell is neutral, but its dipole still meets its images. That is taken away as for two point charges, of the size that the two have when apart, in the static permittivity, and half of it joins the error bar, taken at their nominal charges if those are larger.

The supercell of 108 atoms, the settings of VASP's r²SCAN+rVV10, the formation energy and the crystal's chemical potentials are those of the native point defects. There the perfect cell's energy was −1186.0755 eV, and HSE06's band edges gave E_v = −0.342 eV and a gap of 3.90 eV.

## The Hg-on-Mg antisite with the Mg-on-Hg antisite

The two sites are 3.46 Å apart in the perfect crystal. VASP printed this energy after each step of the relaxation, in eV, and then these last iterations.

```
   1 F= -.11811616E+04 E0= -.11811616E+04  d E =-.108852E-11
   1 F= -.11837918E+04 E0= -.11837918E+04  d E =-.118379E+04
   2 F= -.11845531E+04 E0= -.11845531E+04  d E =-.118455E+04
   3 F= -.11844417E+04 E0= -.11844417E+04  d E =-.118444E+04
   4 F= -.11848187E+04 E0= -.11848187E+04  d E =-.118482E+04
   5 F= -.11845920E+04 E0= -.11845920E+04  d E =-.118459E+04
   6 F= -.11849396E+04 E0= -.11849396E+04  d E =-.118494E+04
   7 F= -.11847820E+04 E0= -.11847820E+04  d E =-.118478E+04
   8 F= -.11850202E+04 E0= -.11850202E+04  d E =-.118502E+04
   9 F= -.11848735E+04 E0= -.11848735E+04  d E =-.118487E+04
  10 F= -.11850397E+04 E0= -.11850397E+04  d E =-.118504E+04
  11 F= -.11849765E+04 E0= -.11849765E+04  d E =-.118498E+04
  12 F= -.11850290E+04 E0= -.11850290E+04  d E =-.118503E+04
  13 F= -.11850321E+04 E0= -.11850321E+04  d E =-.118503E+04
  14 F= -.11850056E+04 E0= -.11850056E+04  d E =-.118501E+04
  15 F= -.11850584E+04 E0= -.11850584E+04  d E =-.118506E+04
  16 F= -.11850502E+04 E0= -.11850502E+04  d E =-.118505E+04
  17 F= -.11850532E+04 E0= -.11850532E+04  d E =-.118505E+04
  18 F= -.11850334E+04 E0= -.11850334E+04  d E =-.118503E+04
  19 F= -.11850477E+04 E0= -.11850477E+04  d E =-.118505E+04
  20 F= -.11850094E+04 E0= -.11850094E+04  d E =-.118501E+04
  21 F= -.11850681E+04 E0= -.11850681E+04  d E =-.118507E+04
  22 F= -.11850369E+04 E0= -.11850369E+04  d E =-.118504E+04
  23 F= -.11850661E+04 E0= -.11850661E+04  d E =-.118507E+04
  24 F= -.11850631E+04 E0= -.11850631E+04  d E =-.118506E+04
  25 F= -.11850636E+04 E0= -.11850636E+04  d E =-.118506E+04
  26 F= -.11850579E+04 E0= -.11850579E+04  d E =-.118506E+04
  27 F= -.11850576E+04 E0= -.11850576E+04  d E =-.118506E+04
  28 F= -.11850525E+04 E0= -.11850525E+04  d E =-.118505E+04
   1 F= -.11850523E+04 E0= -.11850523E+04  d E =-.117932E-15
   1 F= -.11850681E+04 E0= -.11850681E+04  d E =-.159062E-13

       N       E                     dE             d eps       ncg     rms          rms(c)
...
DAV:   5    -0.118507384390E+04    0.54025E-02   -0.12025E-01   616   0.950E-01    0.455E-01
DAV:   6    -0.118507060135E+04    0.32425E-02   -0.25005E-02   616   0.426E-01    0.220E-01
DAV:   7    -0.118506879282E+04    0.18085E-02   -0.39521E-03   576   0.256E-01    0.110E-01
DAV:   8    -0.118506797429E+04    0.81853E-03   -0.40125E-03   680   0.320E-01    0.567E-02
DAV:   9    -0.118506814967E+04   -0.17539E-03   -0.26409E-03   616   0.125E-01    0.103E-01
DAV:  10    -0.118506810855E+04    0.41127E-04   -0.81714E-05   320   0.242E-02
   1 F= -.11850681E+04 E0= -.11850681E+04  d E =-.159062E-13

  free  energy   TOTEN  =     -1185.06810855 eV
  energy  without entropy=    -1185.06810855  energy(sigma->0) =    -1185.06810855
```

With the other k-point the same atoms gave this.

```
   1 F= -.11851131E+04 E0= -.11851131E+04  d E =-.583920E-12
```

Among the native defects, the two relaxed states gave these values.

| State | E_defect − E_perfect (eV) | Far atoms' constant (V) | E_corr (eV) | E_f against the pure elements, at E_F = 0 (eV) |
|---|---|---|---|---|
| Hg-on-Mg antisite at 0 | −38.696 | 0.000 | 0.000 | 6.33 |
| Mg-on-Hg antisite at 0 | 39.877 | 0.000 | 0.000 | −5.15 |

The pair's cell lies −1185.0681 − (−1186.0755) = 1.007 eV from the perfect one, and its largest force ended at 0.194 eV/Å. The relaxation and the second sampling of k took 21 min of wall time on 16 CPU cores. Far apart the two are cheapest at charges 0 and 0, where they cost (−38.696) + (0.000) + (39.877) + (0.000) = 1.181 eV, counting each one's difference and its correction. Their binding energy is 1.181 − (1.007) = 0.17 ± 0.02 eV, where a positive value means that they attract. The error bar covers the k-points, the corrections and the three relaxations, and leaves out strain between images and the functional. An exchange adds and removes nothing, so the pair costs 1.01 eV under any conditions.

## The Hg vacancy with the O vacancy

The two sites are 2.10 Å apart in the perfect crystal. VASP printed this energy after each step of the relaxation, in eV, and then these last iterations.

```
   1 F= -.11245178E+04 E0= -.11245177E+04  d E =-.477453E-04
   1 F= -.11268655E+04 E0= -.11268655E+04  d E =-.112687E+04
   2 F= -.11276797E+04 E0= -.11276797E+04  d E =-.112768E+04
   3 F= -.11265651E+04 E0= -.11265651E+04  d E =-.112657E+04
   4 F= -.11279235E+04 E0= -.11279235E+04  d E =-.112792E+04
   5 F= -.11271605E+04 E0= -.11271605E+04  d E =-.112716E+04
   6 F= -.11280617E+04 E0= -.11280617E+04  d E =-.112806E+04
   7 F= -.11276782E+04 E0= -.11276782E+04  d E =-.112768E+04
   8 F= -.11281344E+04 E0= -.11281344E+04  d E =-.112813E+04
   9 F= -.11279163E+04 E0= -.11279163E+04  d E =-.112792E+04
  10 F= -.11281982E+04 E0= -.11281982E+04  d E =-.112820E+04
  11 F= -.11279240E+04 E0= -.11279240E+04  d E =-.112792E+04
  12 F= -.11282088E+04 E0= -.11282088E+04  d E =-.112821E+04
  13 F= -.11281429E+04 E0= -.11281429E+04  d E =-.112814E+04
  14 F= -.11282458E+04 E0= -.11282458E+04  d E =-.112825E+04
  15 F= -.11281936E+04 E0= -.11281936E+04  d E =-.112819E+04
  16 F= -.11282490E+04 E0= -.11282490E+04  d E =-.112825E+04
  17 F= -.11282505E+04 E0= -.11282505E+04  d E =-.112825E+04
  18 F= -.11282273E+04 E0= -.11282273E+04  d E =-.112823E+04
  19 F= -.11282491E+04 E0= -.11282491E+04  d E =-.112825E+04
  20 F= -.11282454E+04 E0= -.11282454E+04  d E =-.112825E+04
  21 F= -.11282433E+04 E0= -.11282433E+04  d E =-.112824E+04
   1 F= -.11282433E+04 E0= -.11282433E+04  d E =-.128565E-27

       N       E                     dE             d eps       ncg     rms          rms(c)
DAV:   1    -0.112824325438E+04   -0.11282E+04   -0.65262E-05   312   0.539E-02    0.129E-02
DAV:   2    -0.112824326512E+04   -0.10744E-04   -0.59783E-05   312   0.206E-02    0.137E-02
DAV:   3    -0.112824325879E+04    0.63311E-05   -0.53210E-06   312   0.725E-03    0.933E-03
DAV:   4    -0.112824325701E+04    0.17831E-05   -0.68647E-06   312   0.123E-02
   1 F= -.11282433E+04 E0= -.11282433E+04  d E =-.128565E-27

  free  energy   TOTEN  =     -1128.24325701 eV
  energy  without entropy=    -1128.24325701  energy(sigma->0) =    -1128.24325701
```

With the other k-point the same atoms gave this.

```
   1 F= -.11282827E+04 E0= -.11282827E+04  d E =-.479366E-23
```

Among the native defects, the two relaxed states gave these values.

| State | E_defect − E_perfect (eV) | Far atoms' constant (V) | E_corr (eV) | E_f against the pure elements, at E_F = 0 (eV) |
|---|---|---|---|---|
| Hg vacancy at −1 | 52.732 | 0.179 | 0.497 | 4.51 |
| O vacancy at +1 | 7.489 | 0.114 | 0.204 | 1.68 |

The pair's cell lies −1128.2433 − (−1186.0755) = 57.832 eV from the perfect one, and its largest force ended at 0.288 eV/Å. The relaxation and the second sampling of k took 23 min of wall time on 16 CPU cores. Far apart the two are cheapest at charges −1 and +1, where they cost (52.732) + (0.497) + (7.489) + (0.204) = 60.922 eV, counting each one's difference and its correction. Two such point charges attract by 1.127 eV among their images and by 1.103 eV alone, so +0.024 eV is added to the pair's cell. Their binding energy is 60.922 − (57.856) = 3.07 ± 0.17 eV, where a positive value means that they attract. The error bar covers the k-points, the corrections and the three relaxations, and leaves out strain between images and the functional. With the removed atoms returned to their reservoirs, the pair costs 2.14 eV when O-rich and 2.00 eV when O-poor.

At the undoped crystal's Fermi level at 600 K a lone defect can take another charge. In their lowest charges there, the two cost 4.80 eV when O-rich and 4.27 eV when O-poor, so against those the neutral pair is bound by 2.65 and 2.27 eV. A charged pair wasn't tried, and could bind more.

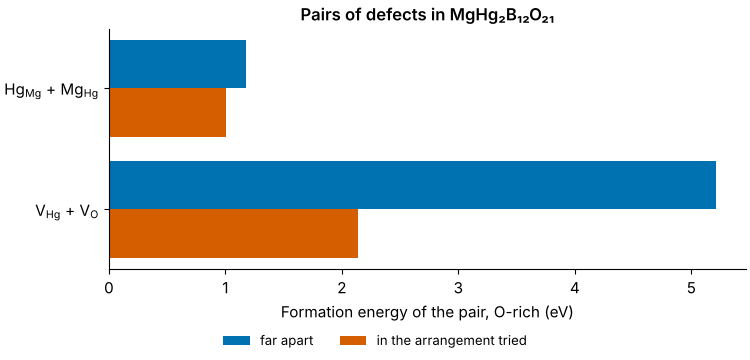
Each neutral pair's formation energy with its two defects far apart, and with the second on the nearest site of its kind to the first one's chosen site, which needn't be the closest pair in the crystal. The difference is their binding energy. A subscript is the site. The condition matters only to a pair of vacancies.

One arrangement of each pair was tried: the first defect on its chosen site, and the second on the nearest to that, which needn't be its own best. Another may bind more strongly.
